# The orderings of CeTm3Ga2 on framework F3

CeTm3Ga2 is treated as an alloy, with no charges. This lists ways in which its elements can be arranged on one framework, each relaxed, atoms and cell together. These energies come from a learned interatomic potential, not from DFT, and are for static structures at zero pressure.

Framework F3 was taken from state S898. In its cell of 36 atoms, Ce and Tm share sites, which gives 134596 arrangements. With the shared sites taken as alike it has space group P-62m, and 16 symmetry operations map the cell on itself. 1243 distinct ones were relaxed. A lattice cluster expansion proposed most of them, by importance sampling, but every energy is the potential's own.

The mean cell, in Å and degrees: a 7.885, b 11.577, c 11.579, α 94.3, β 109.9, γ 109.9
Its other atoms, in fractional coordinates:
Ga 0.003 0.001 0.002
Ga 0.333 0.707 0.957
Ga 0.332 0.457 0.210
Ga 0.001 0.751 0.250
Ga 0.666 0.290 0.041
Ga 0.666 0.541 0.791
Ga 0.000 0.501 0.501
Ga 0.333 0.209 0.458
Ga 0.334 0.960 0.708
Ga 0.999 0.251 0.751
Ga 0.664 0.791 0.541
Ga 0.667 0.042 0.291
The shared sites:
1 0.592 0.749 0.249
2 0.999 0.546 0.046
3 0.408 0.453 0.954
4 0.409 0.705 0.704
5 0.000 0.796 0.796
6 0.260 0.625 0.375
7 0.592 0.999 0.000
8 0.001 0.255 0.006
9 0.262 0.874 0.125
10 0.999 0.505 0.755
11 0.738 0.494 0.244
12 0.740 0.746 0.994
13 0.594 0.250 0.750
14 0.999 0.046 0.546
15 0.407 0.954 0.453
16 0.409 0.204 0.205
17 0.000 0.296 0.297
18 0.260 0.125 0.875
19 0.591 0.500 0.500
20 0.000 0.757 0.506
21 0.259 0.375 0.625
22 0.001 0.006 0.256
23 0.739 0.993 0.746
24 0.738 0.245 0.494

Each line gives the elements on the shared sites in that order, the space group before relaxing if it isn't P1, the number of arrangements that symmetry makes the same as this one, the relaxed volume in Å³/atom, and the energy in meV per atom above the lowest state of CeTm3Ga2 that the search found. These are the 100 lowest of the 1243, in no order.

Ce Tm Tm Ce Tm Tm Tm Tm Tm Tm Tm Tm Tm Tm Ce Ce Ce Tm Ce Tm Tm Tm Tm Tm, ×16, 25.64, +19.3
Tm Tm Ce Ce Tm Tm Tm Tm Tm Tm Tm Ce Ce Ce Ce Tm Tm Tm Tm Tm Tm Tm Tm Tm, ×16, 25.46, +20.2
Ce Tm Tm Tm Tm Tm Ce Tm Tm Tm Tm Tm Ce Tm Tm Ce Ce Tm Ce Tm Tm Tm Tm Tm, Ima2, ×4, 25.63, +19.4
Ce Ce Tm Tm Ce Tm Tm Tm Tm Tm Tm Tm Ce Ce Tm Tm Ce Tm Tm Tm Tm Tm Tm Tm, Pm, ×4, 25.63, +17.8
Ce Tm Ce Tm Tm Tm Ce Tm Tm Tm Tm Tm Ce Ce Tm Tm Tm Tm Ce Tm Tm Tm Tm Tm, Imm2, ×4, 25.63, +18.5
Ce Ce Ce Tm Tm Tm Tm Tm Tm Tm Tm Tm Tm Ce Ce Tm Tm Tm Ce Tm Tm Tm Tm Tm, Cm, ×8, 25.67, +18.0
Ce Tm Tm Ce Tm Tm Ce Tm Tm Tm Tm Tm Tm Ce Tm Ce Tm Tm Ce Tm Tm Tm Tm Tm, Cm, ×8, 25.65, +19.3
Ce Ce Ce Tm Tm Tm Ce Tm Tm Tm Tm Tm Tm Ce Tm Tm Ce Tm Tm Tm Tm Tm Tm Tm, ×16, 25.65, +19.6
Ce Ce Ce Tm Tm Tm Tm Tm Tm Tm Tm Tm Tm Ce Ce Tm Ce Tm Tm Tm Tm Tm Tm Tm, ×16, 25.66, +17.7
Tm Tm Tm Ce Ce Tm Tm Tm Tm Tm Tm Tm Ce Tm Ce Ce Tm Tm Tm Tm Tm Tm Tm Ce, ×16, 25.45, +20.3
Tm Tm Tm Ce Tm Tm Ce Tm Tm Tm Tm Tm Ce Ce Tm Ce Ce Tm Tm Tm Tm Tm Tm Tm, ×16, 25.66, +19.8
Tm Ce Ce Tm Tm Tm Ce Tm Tm Tm Tm Tm Ce Ce Tm Tm Tm Tm Ce Tm Tm Tm Tm Tm, Cm, ×8, 25.65, +19.4
Tm Tm Tm Ce Ce Tm Ce Tm Tm Tm Tm Tm Tm Ce Ce Tm Ce Tm Tm Tm Tm Tm Tm Tm, ×16, 25.66, +19.9
Ce Tm Tm Tm Ce Tm Ce Tm Tm Tm Tm Tm Ce Ce Tm Tm Tm Ce Tm Tm Tm Tm Tm Tm, ×16, 25.45, +20.2
Tm Tm Ce Ce Ce Tm Tm Tm Tm Tm Tm Tm Tm Ce Tm Ce Ce Tm Tm Tm Tm Tm Tm Tm, Imm2, ×4, 25.64, +18.5
Tm Ce Ce Tm Ce Tm Tm Tm Tm Tm Tm Tm Tm Ce Ce Tm Tm Tm Tm Ce Tm Tm Tm Tm, ×16, 25.45, +19.0
Tm Ce Tm Tm Ce Tm Ce Ce Tm Tm Tm Tm Ce Tm Tm Tm Ce Tm Tm Tm Tm Tm Tm Tm, ×16, 25.46, +19.4
Ce Ce Tm Ce Ce Tm Ce Tm Tm Tm Tm Tm Tm Tm Tm Tm Ce Tm Tm Tm Tm Tm Tm Tm, ×16, 25.65, +19.3
Ce Tm Tm Ce Ce Tm Ce Tm Tm Tm Tm Tm Ce Tm Tm Tm Ce Tm Tm Tm Tm Tm Tm Tm, Cm, ×8, 25.65, +19.5
Tm Tm Tm Ce Ce Ce Ce Tm Tm Tm Tm Tm Tm Tm Tm Tm Ce Tm Ce Tm Tm Tm Tm Tm, ×16, 25.50, +19.8
Ce Ce Tm Ce Ce Tm Ce Tm Tm Tm Tm Tm Tm Tm Tm Tm Tm Tm Ce Tm Tm Tm Tm Tm, ×16, 25.65, +19.9
Ce Tm Ce Tm Ce Tm Tm Tm Tm Tm Tm Tm Tm Tm Ce Ce Ce Tm Tm Tm Tm Tm Tm Tm, ×16, 25.64, +19.9
Tm Tm Ce Ce Ce Tm Tm Tm Tm Tm Tm Ce Tm Tm Ce Ce Tm Tm Tm Tm Tm Tm Tm Tm, ×16, 25.41, +19.3
Ce Tm Tm Tm Tm Ce Ce Tm Ce Tm Tm Tm Tm Tm Tm Ce Tm Tm Ce Tm Tm Tm Tm Tm, ×16, 25.18, +19.8
Ce Tm Ce Tm Ce Tm Ce Tm Tm Tm Tm Tm Tm Ce Tm Ce Tm Tm Tm Tm Tm Tm Tm Tm, Cm, ×8, 25.64, +20.3
Ce Tm Tm Tm Ce Tm Tm Tm Tm Tm Tm Tm Tm Ce Ce Tm Ce Tm Ce Tm Tm Tm Tm Tm, ×16, 25.65, +20.3
Ce Tm Tm Ce Tm Tm Tm Tm Tm Tm Tm Tm Tm Ce Tm Ce Ce Tm Ce Tm Tm Tm Tm Tm, ×16, 25.66, +20.0
Tm Tm Tm Ce Ce Tm Ce Tm Tm Tm Tm Tm Tm Tm Tm Ce Tm Tm Ce Tm Tm Tm Ce Tm, ×16, 25.51, +19.8
Tm Tm Ce Ce Ce Tm Tm Tm Tm Tm Tm Tm Tm Tm Ce Ce Ce Tm Tm Tm Tm Tm Tm Tm, Pm, ×4, 25.63, +17.8
Ce Ce Tm Tm Tm Tm Tm Tm Tm Tm Tm Tm Ce Ce Ce Tm Tm Tm Tm Tm Tm Tm Tm Ce, ×16, 25.51, +18.6
Tm Tm Ce Tm Ce Tm Ce Tm Tm Tm Ce Tm Tm Tm Tm Ce Ce Tm Tm Tm Tm Tm Tm Tm, ×16, 25.48, +20.4
Ce Ce Tm Tm Tm Tm Tm Tm Tm Tm Tm Tm Tm Ce Tm Tm Ce Tm Ce Tm Tm Ce Tm Tm, ×16, 25.46, +19.9
Tm Tm Tm Ce Tm Tm Ce Tm Tm Tm Tm Tm Tm Ce Tm Ce Ce Tm Ce Tm Tm Tm Tm Tm, ×16, 25.67, +18.5
Tm Ce Ce Ce Ce Tm Tm Tm Tm Tm Tm Tm Tm Ce Tm Ce Tm Tm Tm Tm Tm Tm Tm Tm, C2, ×8, 25.63, +19.2
Ce Tm Tm Tm Ce Tm Ce Tm Ce Tm Tm Tm Tm Tm Tm Tm Ce Tm Ce Tm Tm Tm Tm Tm, ×16, 25.46, +19.4
Tm Tm Ce Tm Ce Tm Ce Tm Tm Tm Tm Tm Tm Ce Ce Ce Tm Tm Tm Tm Tm Tm Tm Tm, ×16, 25.64, +19.9
Tm Ce Tm Ce Tm Tm Tm Tm Tm Tm Tm Tm Ce Tm Ce Ce Ce Tm Tm Tm Tm Tm Tm Tm, ×16, 25.64, +20.3
Tm Ce Ce Ce Tm Tm Tm Tm Tm Tm Tm Tm Ce Tm Ce Tm Ce Tm Tm Tm Tm Tm Tm Tm, ×16, 25.65, +19.6
Tm Tm Ce Tm Ce Tm Ce Tm Tm Tm Tm Tm Tm Tm Ce Ce Tm Tm Ce Tm Tm Tm Tm Tm, Cm, ×8, 25.64, +19.4
Ce Tm Tm Ce Tm Tm Tm Tm Tm Tm Tm Tm Ce Tm Ce Ce Ce Tm Tm Tm Tm Tm Tm Tm, ×16, 25.64, +20.0
Ce Ce Tm Tm Tm Tm Ce Tm Tm Tm Tm Tm Ce Tm Tm Ce Tm Tm Ce Tm Tm Tm Tm Tm, C2, ×8, 25.63, +19.1
Ce Tm Tm Ce Tm Tm Ce Tm Tm Tm Tm Tm Ce Tm Tm Ce Tm Tm Ce Tm Tm Tm Tm Tm, Pm, ×4, 25.63, +17.8
Ce Ce Ce Tm Tm Tm Tm Tm Tm Tm Tm Tm Ce Ce Ce Tm Tm Tm Tm Tm Tm Tm Tm Tm, P-62m, ×2, 25.69, +15.6
Ce Tm Ce Ce Tm Tm Ce Tm Tm Tm Tm Tm Ce Ce Tm Tm Tm Tm Tm Tm Tm Tm Tm Tm, ×16, 25.64, +19.5
Ce Tm Tm Tm Tm Tm Ce Tm Tm Tm Tm Tm Tm Ce Tm Ce Ce Tm Ce Tm Tm Tm Tm Tm, ×16, 25.65, +20.2
Tm Ce Ce Tm Tm Tm Tm Tm Tm Tm Tm Tm Ce Ce Ce Tm Tm Tm Tm Tm Ce Tm Tm Tm, Cm, ×8, 25.50, +19.1
Ce Ce Ce Tm Tm Ce Tm Tm Tm Tm Tm Tm Ce Ce Tm Tm Tm Tm Tm Tm Tm Tm Tm Tm, ×16, 25.52, +20.1
Tm Ce Tm Ce Ce Tm Ce Tm Tm Tm Tm Tm Tm Ce Tm Tm Ce Tm Tm Tm Tm Tm Tm Tm, Cm, ×8, 25.64, +18.6
Tm Ce Tm Tm Ce Tm Ce Tm Tm Tm Tm Tm Ce Ce Tm Tm Ce Tm Tm Tm Tm Tm Tm Tm, Cm, ×8, 25.62, +18.2
Tm Ce Tm Ce Tm Tm Ce Tm Tm Tm Tm Tm Ce Tm Ce Ce Tm Tm Tm Tm Tm Tm Tm Tm, ×16, 25.64, +19.9
Ce Ce Tm Tm Tm Tm Tm Tm Tm Tm Tm Tm Ce Ce Tm Tm Ce Tm Tm Tm Tm Ce Tm Tm, ×16, 25.45, +19.1
Tm Tm Tm Ce Tm Tm Ce Tm Tm Tm Tm Tm Tm Tm Ce Ce Ce Tm Ce Tm Tm Tm Tm Tm, ×16, 25.66, +18.1
Ce Ce Ce Tm Ce Tm Tm Tm Tm Tm Tm Tm Tm Tm Ce Ce Tm Tm Tm Tm Tm Tm Tm Tm, ×16, 25.65, +19.6
Tm Ce Tm Ce Tm Tm Tm Tm Tm Tm Tm Tm Tm Tm Ce Ce Tm Tm Tm Tm Tm Tm Ce Ce, Cm, ×8, 25.20, +20.0
Ce Tm Ce Ce Tm Tm Ce Tm Tm Tm Tm Tm Ce Tm Ce Tm Tm Tm Tm Tm Tm Tm Tm Tm, Cm, ×8, 25.64, +18.4
Ce Ce Ce Tm Ce Tm Tm Tm Tm Tm Tm Tm Tm Ce Tm Tm Tm Tm Tm Ce Tm Tm Tm Tm, ×16, 25.47, +19.4
Ce Tm Tm Ce Tm Tm Tm Tm Tm Tm Tm Tm Ce Ce Tm Ce Tm Tm Ce Tm Tm Tm Tm Tm, ×16, 25.65, +19.7
Ce Ce Ce Tm Tm Tm Tm Tm Tm Ce Tm Tm Tm Ce Ce Tm Tm Tm Tm Tm Tm Tm Tm Tm, ×16, 25.54, +20.2
Tm Tm Tm Tm Ce Tm Ce Tm Tm Tm Tm Tm Tm Ce Ce Tm Ce Tm Tm Tm Tm Ce Tm Tm, ×16, 25.46, +20.3
Ce Tm Tm Tm Ce Tm Ce Tm Tm Tm Tm Tm Ce Tm Ce Ce Tm Tm Tm Tm Tm Tm Tm Tm, ×16, 25.64, +19.6
Ce Tm Ce Ce Tm Tm Ce Tm Tm Tm Tm Tm Ce Tm Tm Ce Tm Tm Tm Tm Tm Tm Tm Tm, ×16, 25.63, +18.8
Tm Ce Tm Ce Ce Tm Tm Tm Tm Tm Tm Tm Tm Ce Tm Tm Ce Tm Tm Tm Tm Ce Tm Tm, ×16, 25.41, +19.4
Ce Tm Tm Tm Ce Tm Tm Tm Tm Tm Tm Tm Ce Ce Ce Tm Tm Tm Tm Ce Tm Tm Tm Tm, ×16, 25.48, +20.2
Tm Ce Tm Tm Ce Tm Tm Tm Tm Tm Tm Tm Ce Ce Ce Tm Tm Tm Tm Ce Tm Tm Tm Tm, ×16, 25.45, +20.2
Tm Tm Tm Ce Ce Tm Ce Tm Tm Tm Tm Tm Ce Tm Ce Ce Tm Tm Tm Tm Tm Tm Tm Tm, ×16, 25.64, +19.6
Ce Tm Tm Tm Ce Tm Ce Tm Ce Tm Tm Tm Tm Tm Tm Ce Tm Tm Ce Tm Tm Tm Tm Tm, Cm, ×8, 25.47, +19.5
Tm Ce Ce Ce Ce Tm Tm Tm Tm Tm Tm Tm Tm Ce Tm Tm Ce Tm Tm Tm Tm Tm Tm Tm, Cm, ×8, 25.62, +18.8
Tm Tm Ce Ce Tm Tm Tm Tm Tm Tm Tm Tm Tm Ce Ce Ce Tm Tm Ce Tm Tm Tm Tm Tm, ×16, 25.63, +19.0
Ce Ce Tm Tm Tm Tm Ce Ce Tm Tm Tm Tm Tm Ce Tm Tm Ce Tm Tm Tm Tm Tm Tm Tm, ×16, 25.45, +20.1
Tm Ce Ce Tm Tm Tm Tm Tm Tm Tm Tm Tm Tm Ce Ce Ce Tm Tm Ce Tm Tm Tm Tm Tm, Cm, ×8, 25.65, +19.3
Ce Tm Tm Tm Ce Tm Ce Tm Ce Tm Tm Tm Tm Tm Tm Ce Ce Tm Tm Tm Tm Tm Tm Tm, ×16, 25.47, +20.2
Ce Ce Tm Ce Tm Tm Tm Tm Tm Tm Tm Tm Tm Ce Tm Tm Ce Tm Ce Tm Tm Tm Tm Tm, ×16, 25.64, +19.5
Ce Tm Tm Ce Tm Tm Ce Tm Tm Tm Tm Tm Ce Tm Ce Tm Ce Tm Tm Tm Tm Tm Tm Tm, ×16, 25.64, +20.0
Ce Tm Tm Tm Ce Tm Tm Tm Tm Tm Tm Tm Ce Ce Tm Tm Tm Tm Ce Ce Tm Tm Tm Tm, ×16, 25.47, +20.3
Ce Ce Tm Tm Ce Tm Ce Tm Tm Tm Tm Tm Tm Tm Tm Ce Tm Tm Ce Tm Tm Tm Tm Tm, ×16, 25.65, +19.2
Ce Tm Tm Ce Ce Tm Tm Tm Tm Tm Tm Tm Tm Tm Ce Ce Ce Tm Tm Tm Tm Tm Tm Tm, Cm, ×8, 25.65, +19.0
Ce Tm Tm Ce Tm Tm Ce Tm Tm Tm Tm Tm Ce Tm Ce Tm Tm Tm Ce Tm Tm Tm Tm Tm, Cm, ×8, 25.62, +18.7
Ce Ce Tm Tm Tm Tm Ce Tm Ce Tm Tm Tm Tm Ce Tm Tm Tm Tm Ce Tm Tm Tm Tm Tm, ×16, 25.45, +20.3
Ce Tm Tm Tm Tm Ce Ce Tm Tm Tm Tm Tm Ce Tm Tm Tm Tm Tm Ce Tm Ce Tm Tm Tm, Imm2, ×4, 25.15, +18.7
Tm Ce Tm Tm Ce Tm Tm Tm Tm Tm Tm Tm Ce Ce Tm Tm Ce Tm Tm Ce Tm Tm Tm Tm, ×16, 25.41, +19.6
Tm Ce Ce Tm Tm Tm Ce Tm Tm Tm Tm Tm Tm Tm Ce Ce Ce Tm Tm Tm Tm Tm Tm Tm, ×16, 25.64, +20.4
Tm Tm Tm Ce Ce Tm Ce Tm Tm Tm Tm Tm Ce Ce Tm Ce Tm Tm Tm Tm Tm Tm Tm Tm, ×16, 25.66, +19.7
Tm Tm Ce Ce Tm Tm Ce Tm Tm Tm Tm Tm Tm Tm Ce Tm Tm Tm Ce Tm Tm Tm Ce Tm, ×16, 25.45, +19.8
Tm Tm Ce Ce Tm Tm Ce Tm Tm Tm Tm Tm Ce Tm Tm Ce Tm Tm Ce Tm Tm Tm Tm Tm, Cm, ×8, 25.64, +18.1
Tm Ce Ce Tm Tm Tm Tm Tm Tm Tm Tm Tm Ce Ce Ce Tm Tm Tm Tm Tm Tm Tm Ce Tm, ×16, 25.51, +19.5
Tm Tm Ce Tm Tm Tm Ce Tm Tm Tm Tm Tm Tm Ce Tm Ce Ce Tm Ce Tm Tm Tm Tm Tm, C2, ×8, 25.66, +20.3
Tm Tm Ce Ce Tm Tm Tm Tm Tm Tm Tm Tm Ce Ce Ce Ce Tm Tm Tm Tm Tm Tm Tm Tm, Cm, ×8, 25.63, +18.7
Tm Ce Ce Ce Ce Tm Tm Tm Tm Tm Tm Tm Ce Ce Tm Tm Tm Tm Tm Tm Tm Tm Tm Tm, ×16, 25.65, +19.9
Ce Tm Ce Tm Tm Tm Tm Tm Tm Tm Tm Tm Ce Ce Tm Tm Ce Tm Tm Tm Tm Ce Tm Tm, ×16, 25.48, +20.1
Tm Tm Tm Ce Ce Tm Tm Tm Tm Tm Tm Tm Tm Ce Tm Tm Ce Tm Ce Ce Tm Tm Tm Tm, ×16, 25.46, +19.4
Tm Ce Ce Tm Ce Tm Ce Tm Tm Tm Tm Tm Tm Tm Tm Tm Ce Tm Ce Tm Tm Tm Tm Tm, Cm, ×8, 25.66, +19.8
Tm Ce Tm Ce Ce Tm Tm Tm Tm Ce Tm Tm Tm Tm Tm Ce Tm Tm Ce Tm Tm Tm Tm Tm, ×16, 25.48, +19.6
Ce Ce Tm Tm Tm Tm Ce Tm Ce Tm Tm Tm Ce Tm Tm Tm Tm Tm Ce Tm Tm Tm Tm Tm, ×16, 25.42, +19.4
Tm Tm Tm Ce Ce Tm Tm Tm Tm Tm Tm Tm Tm Ce Ce Ce Ce Tm Tm Tm Tm Tm Tm Tm, Ima2, ×4, 25.65, +18.6
Ce Tm Ce Tm Ce Tm Tm Tm Tm Tm Tm Tm Tm Ce Ce Tm Ce Tm Tm Tm Tm Tm Tm Tm, Cm, ×8, 25.65, +19.4
Ce Ce Ce Tm Tm Tm Tm Tm Tm Tm Tm Tm Tm Ce Tm Ce Tm Tm Ce Tm Tm Tm Tm Tm, ×16, 25.66, +20.0
Ce Ce Tm Ce Tm Tm Tm Tm Tm Tm Tm Tm Ce Ce Tm Tm Ce Tm Tm Tm Tm Tm Tm Tm, Cm, ×8, 25.64, +19.2
Ce Ce Tm Ce Tm Tm Tm Tm Tm Tm Tm Tm Ce Ce Tm Tm Tm Tm Ce Tm Tm Tm Tm Tm, Cm, ×8, 25.66, +19.0
Ce Tm Tm Tm Ce Tm Ce Tm Tm Tm Tm Tm Tm Tm Tm Ce Ce Tm Ce Tm Tm Tm Tm Tm, ×16, 25.66, +17.9
Ce Ce Ce Ce Tm Tm Tm Tm Tm Tm Tm Tm Ce Tm Tm Ce Tm Tm Tm Tm Tm Tm Tm Tm, Cm, ×8, 25.65, +19.9

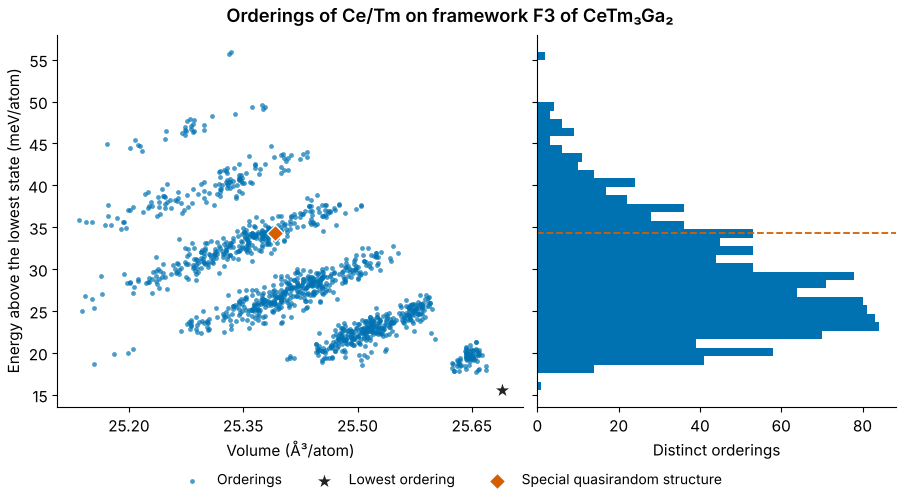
A sample of 1,243 orderings of Ce/Tm in the 36-atom cell of framework F3, weighted towards low energies, lies from +15.6 to +56.0 meV/atom once relaxed. The special quasirandom structure lies at +34.3.
